# Thermoelectric transport: Na2Li3In2Cu3Ag2Sn4S2O12, polymorph S8

The bands are VASP's, in r²SCAN, with a Hubbard U where the polymorph has one.

The nominal charges in Na2Li3In2Cu3Ag2Sn4S2O12 are Na +1, Li +1, In +1, Cu +1, Ag +1, Sn +4, S -2 and O -2.

## Thermoelectric transport in Na2Li3In2Cu3Ag2Sn4S2O12 (S8)

The values are those of state S8, which stands for the polymorph. The bands, and any rates of scattering, are those of the calculation of the carriers.

### From the bands alone

The Seebeck coefficient S is the mean entropy that a carrier takes with it, over its charge. It depends on how the time between collisions changes with energy, and not on its size, so with few carriers, all of one kind, the bands nearly settle it. Rigid bands are filled to each doping. Two simple models show how much it hangs on the scattering: one time for all carriers, and a rate in proportion to the density of states, as sound waves give. σ/τ is the conductivity for each second of that one time. A mean S is tr(σS)/tr σ, in which each direction counts by its conductivity, so off-diagonal terms can put it outside the three entries shown. The second model's rate can turn the sign of S, which is that model's doing and no prediction. Where heat excites about as many carriers as the doping gives, electrons and holes cancel in S, which then hangs on the gap and on the ratio of their times.

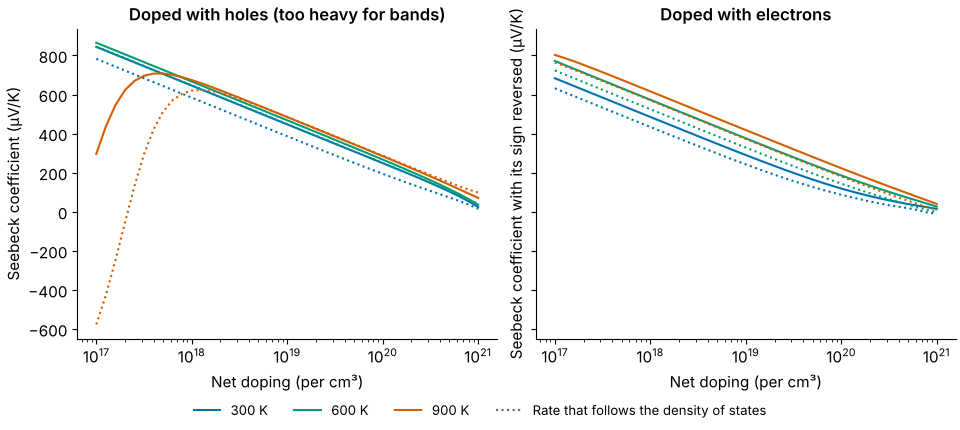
The Seebeck coefficient of Na2Li3In2Cu3Ag2Sn4S2O12 (S8) from its bands alone, for grains side by side. Solid lines give every carrier the same time between collisions, and dotted ones a rate of scattering in proportion to the density of states. Where the carriers are too heavy for bands, the values are only formal.

With holes, which are too heavy for band transport, so that these are formal values, BoltzTraP2's sums give the following, with S in μV/K:

| T (K) | Net doping per cm³ | Fermi level into the band (eV) | S xx | S yy | S zz | Mean S | Mean S in the second model | σ/τ (S/(m s)) |
| --- | --- | --- | --- | --- | --- | --- | --- | --- |
| 300 | 10¹⁷ | −0.201 | +795 | +821 | +868 | +844 | +782 | 7.81×10¹⁴ |
| 300 | 3×10¹⁷ | −0.173 | +700 | +727 | +773 | +749 | +688 | 2.34×10¹⁵ |
| 300 | 10¹⁸ | −0.142 | +597 | +623 | +670 | +646 | +584 | 7.81×10¹⁵ |
| 300 | 3×10¹⁸ | −0.113 | +502 | +528 | +575 | +551 | +490 | 2.34×10¹⁶ |
| 300 | 10¹⁹ | −0.082 | +398 | +425 | +471 | +447 | +386 | 7.77×10¹⁶ |
| 300 | 3×10¹⁹ | −0.053 | +304 | +330 | +376 | +353 | +293 | 2.30×10¹⁷ |
| 300 | 10²⁰ | −0.020 | +202 | +227 | +271 | +249 | +195 | 7.40×10¹⁷ |
| 300 | 3×10²⁰ | +0.014 | +110 | +133 | +171 | +152 | +111 | 2.00×10¹⁸ |
| 300 | 10²¹ | +0.064 | 0 | +12 | +35 | +24 | +15 | 4.37×10¹⁸ |
| 600 | 10¹⁷ | −0.455 | +841 | +855 | +875 | +865 | +846 | 4.33×10¹⁴ |
| 600 | 3×10¹⁷ | −0.398 | +747 | +761 | +780 | +771 | +751 | 1.30×10¹⁵ |
| 600 | 10¹⁸ | −0.336 | +643 | +657 | +676 | +667 | +647 | 4.33×10¹⁵ |
| 600 | 3×10¹⁸ | −0.279 | +548 | +562 | +582 | +572 | +553 | 1.30×10¹⁶ |
| 600 | 10¹⁹ | −0.216 | +444 | +458 | +478 | +468 | +449 | 4.31×10¹⁶ |
| 600 | 3×10¹⁹ | −0.159 | +349 | +363 | +382 | +373 | +354 | 1.28×10¹⁷ |
| 600 | 10²⁰ | −0.095 | +244 | +258 | +276 | +267 | +250 | 4.14×10¹⁷ |
| 600 | 3×10²⁰ | −0.032 | +145 | +158 | +175 | +166 | +154 | 1.13×10¹⁸ |
| 600 | 10²¹ | +0.056 | +19 | +31 | +42 | +36 | +40 | 2.51×10¹⁸ |
| 900 | 10¹⁷ | −0.711 | −569 | −84 | +435 | +296 | −577 | 4.45×10¹⁴ |
| 900 | 3×10¹⁷ | −0.628 | +257 | +562 | +720 | +692 | +261 | 9.50×10¹⁴ |
| 900 | 10¹⁸ | −0.535 | +604 | +658 | +681 | +674 | +620 | 3.01×10¹⁵ |
| 900 | 3×10¹⁸ | −0.450 | +565 | +584 | +593 | +588 | +582 | 8.99×10¹⁵ |
| 900 | 10¹⁹ | −0.357 | +467 | +482 | +489 | +485 | +485 | 2.99×10¹⁶ |
| 900 | 3×10¹⁹ | −0.271 | +373 | +388 | +394 | +390 | +391 | 8.89×10¹⁶ |
| 900 | 10²⁰ | −0.175 | +268 | +283 | +289 | +285 | +287 | 2.88×10¹⁷ |
| 900 | 3×10²⁰ | −0.082 | +170 | +185 | +189 | +186 | +193 | 7.94×10¹⁷ |
| 900 | 10²¹ | +0.044 | +56 | +76 | +71 | +71 | +99 | 1.88×10¹⁸ |

With four different tenths of the k-points left out of the fit, the mean S at 300 K and 10¹⁹ holes per cm³ is +447.1, +445.6, +448.3 and +445.8.

With electrons, BoltzTraP2's sums give the following, with S in μV/K:

| T (K) | Net doping per cm³ | Fermi level into the band (eV) | S xx | S yy | S zz | Mean S | Mean S in the second model | σ/τ (S/(m s)) |
| --- | --- | --- | --- | --- | --- | --- | --- | --- |
| 300 | 10¹⁷ | −0.140 | −683 | −682 | −687 | −683 | −632 | 3.29×10¹⁵ |
| 300 | 3×10¹⁷ | −0.111 | −588 | −587 | −593 | −589 | −537 | 9.86×10¹⁵ |
| 300 | 10¹⁸ | −0.080 | −485 | −484 | −489 | −485 | −434 | 3.29×10¹⁶ |
| 300 | 3×10¹⁸ | −0.051 | −391 | −390 | −396 | −391 | −341 | 9.85×10¹⁶ |
| 300 | 10¹⁹ | −0.017 | −289 | −288 | −295 | −290 | −243 | 3.28×10¹⁷ |
| 300 | 3×10¹⁹ | +0.019 | −200 | −200 | −209 | −203 | −161 | 9.81×10¹⁷ |
| 300 | 10²⁰ | +0.076 | −112 | −114 | −128 | −119 | −87 | 3.28×10¹⁸ |
| 300 | 3×10²⁰ | +0.168 | −48 | −54 | −70 | −61 | −35 | 9.78×10¹⁸ |
| 300 | 10²¹ | +0.353 | −20 | +8 | −25 | −15 | +10 | 2.40×10¹⁹ |
| 600 | 10¹⁷ | −0.335 | −760 | −762 | −785 | −772 | −723 | 3.23×10¹⁵ |
| 600 | 3×10¹⁷ | −0.278 | −665 | −667 | −690 | −677 | −629 | 9.68×10¹⁵ |
| 600 | 10¹⁸ | −0.216 | −562 | −564 | −587 | −573 | −525 | 3.23×10¹⁶ |
| 600 | 3×10¹⁸ | −0.158 | −467 | −469 | −492 | −479 | −431 | 9.67×10¹⁶ |
| 600 | 10¹⁹ | −0.094 | −364 | −366 | −389 | −376 | −328 | 3.22×10¹⁷ |
| 600 | 3×10¹⁹ | −0.032 | −271 | −273 | −297 | −283 | −237 | 9.65×10¹⁷ |
| 600 | 10²⁰ | +0.049 | −172 | −174 | −200 | −186 | −144 | 3.19×10¹⁸ |
| 600 | 3×10²⁰ | +0.154 | −91 | −90 | −120 | −105 | −68 | 9.19×10¹⁸ |
| 600 | 10²¹ | +0.344 | −30 | +5 | −40 | −26 | +2 | 2.19×10¹⁹ |
| 900 | 10¹⁷ | −0.549 | −797 | −791 | −814 | −803 | −764 | 3.17×10¹⁵ |
| 900 | 3×10¹⁷ | −0.466 | −707 | −703 | −735 | −719 | −673 | 9.11×10¹⁵ |
| 900 | 10¹⁸ | −0.373 | −604 | −600 | −633 | −616 | −570 | 3.02×10¹⁶ |
| 900 | 3×10¹⁸ | −0.288 | −509 | −506 | −538 | −522 | −476 | 9.06×10¹⁶ |
| 900 | 10¹⁹ | −0.193 | −406 | −402 | −435 | −418 | −373 | 3.01×10¹⁷ |
| 900 | 3×10¹⁹ | −0.103 | −312 | −308 | −341 | −324 | −279 | 9.00×10¹⁷ |
| 900 | 10²⁰ | +0.004 | −211 | −205 | −240 | −223 | −180 | 2.95×10¹⁸ |
| 900 | 3×10²⁰ | +0.128 | −124 | −113 | −150 | −134 | −94 | 8.29×10¹⁸ |
| 900 | 10²¹ | +0.332 | −45 | −8 | −54 | −40 | −9 | 1.97×10¹⁹ |

With four different tenths of the k-points left out of the fit, the mean S at 300 K and 10¹⁹ electrons per cm³ is −290.7, −290.6, −289.9 and −286.9.

### Limits

The error bar on a Seebeck coefficient from the bands alone is its largest change when a tenth of the k-points is left out of the fit. That covers the sampling alone, and not the functional or the model. Spin–orbit coupling is left out of S8, though heavy elements make up much of a band edge in the run that relaxed the cell, so that side's mass is uncertain. No power factor is given for holes. The holes' conductivity mass is over 3 electron masses, so they would go only about an atomic spacing between collisions, and band transport doesn't describe them. No power factor is given for electrons. It would need the static permittivity and the elastic constants of this cell from DFT. The holes are so heavy that they may hop, and the Seebeck coefficient of a band then doesn't apply. The bands are taken as rigid, and as they are at 0 K. Whether the crystal can be doped so far, or survives these temperatures, isn't decided here.
